# Growing a film: the amorphous limit and substrates: Y2Si3Se3F30, polymorph F2

The nominal charges in Y2Si3Se3F30 are Y +3, Si +4, Se +4 and F -1.

Five copies of S1, of 114 atoms each, were melted in the learned potential at 2000 K, which is superheated and no melting point, and held there for 8 ps. Each liquid was relaxed as it stood, and also cooled from 1500 to 400 K at 34.4 K/ps and then relaxed.

To melt it, the crystal was expanded and heated in steps. The slowest element's mean square displacement in each step, as the median of the five, and then in each held liquid over its second half:
```
1200 K  0.79 Å²
1600 K  2.46 Å²
2000 K  5.47 Å²
in the liquids: 14.2 7.4 4.8 3.0 11.5 Å²
```

Energies in meV/atom at 0 K. Strongest Bragg peak (S1 has 0.33; above 0.5 not counted as a glass, a test that a recrystallised sample would pass here). Share of the nominal anions bonded to another one.
```
melt  quench   E - E(S1)  V/V(S1)  Bragg peak  paired anions
   1  at once      +68.4     1.13        0.11           0.00
   2  at once      +63.9     1.16        0.10           0.00
   3  at once      +54.3     1.05        0.10           0.00
   4  at once      +48.7     1.14        0.09           0.00
   5  at once      +57.8     1.13        0.15           0.00
   1  cooled       +43.8     1.21        0.10           0.00
   2  cooled       +43.8     1.14        0.13           0.00
   3  cooled       +45.5     1.21        0.10           0.00
   4  cooled       +39.0     1.08        0.08           0.00
   5  cooled       +42.7     1.18        0.10           0.00
at once: 5 glasses, lowest +48.7, mean +58.6, standard deviation 7.8
cooled: 5 glasses, lowest +39.0, mean +43.0, standard deviation 2.4
```

The samples are small and were cooled in picoseconds, so a real amorphous film would lie lower, and the limit is an upper bound. The standard deviation is between melts, and leaves out the error of the potential. Only lattices were compared, with nothing calculated of the interface or of reactions at it. Matches in large cells often arise by chance.

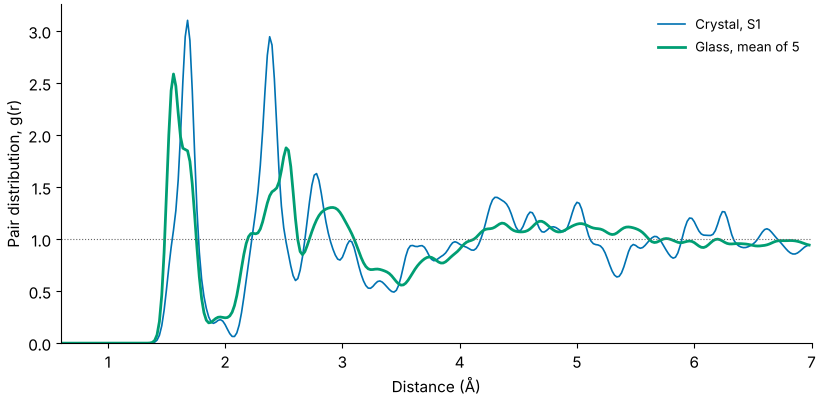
The pair distribution of all atoms in S1 and in the cooled glasses, broadened by 0.05 Å.

Each close polymorph's matches follow. Planes are indexed in the conventional cell on the first line, and a positive strain stretches the film.

```
F2: P1, a b c 6.129 7.628 12.024, angles 75.9 86.6 80.4, from DFT, at this ordering's positions with shared sites taken as one
substrate  face        film plane  cells, film:substrate  area (Å²)  film's strains (%)
Cu         (1 1 1)     (1 0 1)                      1:18       98.8  +2.27 -2.82
substrates that match: 1 of 29
```

```
F1: P1, a b c 6.247 7.609 11.480, angles 86.0 85.3 79.8, from DFT, at this ordering's positions with shared sites taken as one
substrate  face        film plane  cells, film:substrate  area (Å²)  film's strains (%)
LiF        (0 0 1)     (0 1 -1)                     1:11       87.0  +0.93 -1.59
Au         (1 1 1)     (0 0 1)                      2:13       94.8  +2.72 -1.38
substrates that match: 2 of 29
```

```
F3: P1, a b c 6.151 7.609 12.033, angles 76.9 88.5 79.5, from DFT, at this ordering's positions with shared sites taken as one
substrate  face        film plane  cells, film:substrate  area (Å²)  film's strains (%)
CaF2       (1 1 1)     (1 0 -1)                      1:8      101.5  +1.20 +0.55
Si         (1 1 1)     (1 0 -1)                      1:8      102.3  +1.61 +0.96
GaP        (1 1 1)     (1 0 -1)                      1:8      102.5  +1.70 +1.04
substrates that match: 3 of 29
```

```
S73: P1, a b c 6.287 7.697 11.438, angles 97.9 99.1 100.2, from DFT
substrate  face        film plane  cells, film:substrate  area (Å²)  film's strains (%)
Au         (1 1 1)     (0 0 1)                      2:13       94.8  +1.89 -2.38
BaF2       (0 0 1)     (0 0 1)                       2:5       95.0  +2.20 -2.39
MgO        (1 1 1)     (1 0 -1)                     1:12       91.1  +2.69 -2.78
substrates that match: 3 of 29
```

```
S95: P1, a b c 7.489 7.565 11.077, angles 105.2 97.6 100.9, from DFT
substrate  face        film plane  cells, film:substrate  area (Å²)  film's strains (%)
Cu         (1 1 1)     (0 1 0)                      1:15       82.4  +1.37 -1.19
GaP        (0 0 1)     (1 0 -1)                      1:6       88.8  +2.85 -2.94
KTaO3      (1 1 1)     (0 0 1)                       2:4      109.9  +1.77 -2.99
substrates that match: 3 of 29
```

```
S101: P1, a b c 7.489 7.567 10.283, angles 93.0 94.5 100.5, from DFT
substrate  face        film plane  cells, film:substrate  area (Å²)  film's strains (%)
Pt         (1 1 1)     (1 0 0)                      1:11       73.5  -2.59 -2.88
Au         (1 1 1)     (1 0 0)                      1:11       80.2  +1.74 +1.43
KTaO3      (1 1 1)     (0 0 1)                       2:4      109.9  +1.41 -2.78
BaF2       (1 1 1)     (0 1 1)                       1:6       98.8  +2.78 -1.78
Cu         (1 1 1)     (0 1 1)                      1:18       98.8  +2.81 -1.76
MgAl2O4    (1 1 1)     (0 0 1)                       2:4      112.6  +2.69 -1.56
substrates that match: 6 of 29
```

```
S110: P1, a b c 7.482 7.546 10.740, angles 80.3 87.5 78.9, from DFT
substrate  face        film plane  cells, film:substrate  area (Å²)  film's strains (%)
BaF2       (1 1 0)     (0 1 0)                       1:3       80.6  +2.60 -2.09
Au         (1 1 1)     (0 1 0)                      1:11       80.2  +2.61 -2.66
Cu         (1 1 1)     (1 0 1)                      1:18       98.8  +2.88 -0.63
KTaO3      (1 1 1)     (0 0 1)                       2:4      109.9  +2.19 -2.98
substrates that match: 4 of 29
```

```
S99: P1, a b c 7.503 7.542 11.398, angles 73.2 71.1 78.8, from DFT
substrate  face        film plane  cells, film:substrate  area (Å²)  film's strains (%)
BaF2       (1 1 1)     (0 1 0)                       1:5       82.3  +1.22 +0.50
Cu         (1 1 1)     (0 1 0)                      1:15       82.4  +1.24 +0.53
CaF2       (1 1 0)     (0 1 0)                       1:4       82.9  +2.08 +0.33
Au         (1 1 1)     (0 1 1)                      1:12       87.5  +2.35 -0.91
Si         (1 1 0)     (0 1 0)                       1:4       83.5  +2.49 +0.73
GaP        (1 1 0)     (0 1 0)                       1:4       83.7  +2.57 +0.82
substrates that match: 6 of 29
```

```
S838: P1, a b c 5.197 5.690 18.653, angles 85.3 86.4 89.2, from DFT
substrate  face        film plane  cells, film:substrate  area (Å²)  film's strains (%)
MgO        (1 1 0)     (0 1 1)                       1:8       99.2  +2.39 -2.06
substrates that match: 1 of 29
```

```
S827: P1, a b c 5.139 5.661 19.510, angles 97.6 93.3 91.0, from DFT
substrate  face        film plane  cells, film:substrate  area (Å²)  film's strains (%)
Au         (1 1 1)     (0 0 1)                       1:4       29.2  +2.65 -2.36
MgO        (1 1 0)     (0 1 -1)                      1:8       99.2  +0.71 -2.00
Cu         (1 1 1)     (0 1 -1)                     1:18       98.8  +0.41 -2.03
NaCl       (0 0 1)     (1 0 0)                       1:7      107.9  +0.63 -2.11
Pt         (1 1 1)     (1 0 0)                      1:16      106.9  -0.21 -2.12
SrTiO3     (0 0 1)     (1 0 0)                       1:7      106.3  -0.09 -2.82
substrates that match: 10 of 29, the first 6 shown
```

```
S995: P1, a b c 5.147 5.703 18.750, angles 87.2 85.3 89.5, from DFT
substrate  face        film plane  cells, film:substrate  area (Å²)  film's strains (%)
Au         (1 1 1)     (0 0 1)                       1:4       29.2  +1.78 -2.40
MgO        (1 1 0)     (0 1 1)                       1:8       99.2  +0.70 -0.73
Cu         (1 1 1)     (0 1 1)                      1:18       98.8  +1.89 -2.21
substrates that match: 3 of 29
```

```
S1063: P1, a b c 5.133 5.653 19.570, angles 83.2 87.3 89.5, from DFT
substrate  face        film plane  cells, film:substrate  area (Å²)  film's strains (%)
Au         (1 1 1)     (0 0 1)                       1:4       29.2  +2.69 -2.14
Cu         (1 1 1)     (0 1 0)                      1:18       98.8  +0.71 -2.22
NaCl       (0 0 1)     (1 0 0)                       1:7      107.9  +0.67 -2.48
MgO        (1 1 0)     (0 1 0)                       1:8       99.2  +1.51 -2.66
Pt         (1 1 1)     (1 0 0)                      1:16      106.9  +0.02 -2.68
LiF        (0 0 1)     (1 0 0)                      1:14      110.7  +2.00 -1.19
substrates that match: 9 of 29, the first 6 shown
```

```
S1001: P1, a b c 5.049 5.704 20.459, angles 97.8 95.1 90.8, from DFT
substrate  face        film plane  cells, film:substrate  area (Å²)  film's strains (%)
Au         (1 1 1)     (0 0 1)                       1:4       29.2  +1.94 -0.66
MgAl2O4    (1 1 1)     (0 0 1)                       2:2       56.3  +0.18 -2.38
Cu         (1 1 1)     (0 1 -2)                     1:20      109.8  +0.81 -1.72
Al2O3      (1 1 -2 0)  (0 1 -1)                      1:3      106.6  +2.41 +1.11
LiNbO3     (0 0 0 1)   (0 1 -2)                      1:5      113.3  +2.41 -0.17
Ge         (0 0 1)     (1 0 0)                       1:7      111.9  -0.84 -2.41
substrates that match: 10 of 29, the first 6 shown
```

Those substrates' conventional cells, in Å, as relaxed in r²SCAN+rVV10:
```
Cu       Fm-3m     3.561 3.561 3.561
LiF      Fm-3m     3.977 3.977 3.977
Au       Fm-3m     4.103 4.103 4.103
CaF2     Fm-3m     5.413 5.413 5.413
Si       Fd-3m     5.434 5.434 5.434
GaP      F-43m     5.439 5.439 5.439
BaF2     Fm-3m     6.166 6.166 6.166
MgO      Fm-3m     4.187 4.187 4.187
KTaO3    Pm-3m     3.982 3.982 3.982
Pt       Fm-3m     3.929 3.929 3.929
MgAl2O4  Fd-3m     8.064 8.064 8.064
NaCl     Fm-3m     5.551 5.551 5.551
SrTiO3   Pm-3m     3.897 3.897 3.897
Al2O3    R-3c      4.750 4.750 12.962
LiNbO3   R3c       5.115 5.115 13.844
Ge       Fd-3m     5.654 5.654 5.654
```
